# Photoelasticity: Zn5SbSe4SCl3, polymorph F3

The nominal charges in Zn5SbSe4SCl3 are Zn +2, Sb +3, Se -2, S -2 and Cl -1.

## Ordering F3-1 (Pm)

It stands for 54% of the polymorph at 300 K. Its modes are its own, so what follows isn't averaged with other orderings.

The modes are from r²SCAN+rVV10, and the response to a field from r²SCAN, in our DFT code.

A strain changes the refractive indices. The photoelastic tensor p is the slope of the inverse of ε∞ against the strain.

The relaxed cell was strained in each of the six ways, in both senses, with the atoms held at their fractional places. The stress in GPa, positive in tension, and the forces in eV/Å are from r²SCAN+rVV10 on a mesh of 9×5×3 k-points. ε∞ is from r²SCAN on a mesh of 7×4×2. That was only the starting mesh: at a gap of 1.93 eV our DFT code was left to choose the final one, which needn't settle ε∞ itself, and a finer start needn't end on a finer mesh. Shears are engineering strains, and tensors are listed as xx, yy, zz, yz, xz and xy. Our DFT code returned:

```
strain xx +1%
stress 1.1183 0.2594 0.3444 -0.0756 0.0001 0.0000
ε∞ 6.138156 5.314064 4.418735 -0.216620 0.000233 0.000063
S1 0.00001 -0.03504 -0.06022
Cl1 0.00001 -0.05492 -0.07235
Cl2 0.00000 0.00899 0.01033
Cl3 0.00000 0.01007 -0.00757
Zn1 -0.00001 0.04659 0.05833
Zn2 0.00001 0.04495 -0.07135
Zn3 0.00000 0.03504 -0.04647
Zn4 -0.00001 0.03187 0.05068
Zn5 0.00000 0.03363 -0.04923
Se1 -0.00001 -0.02384 0.06213
Se2 -0.00001 -0.02707 0.06951
Se3 -0.00001 -0.04006 0.07155
Se4 -0.00001 -0.05231 0.07151
Sb1 0.00001 0.02209 -0.08684

strain xx -1%
stress -1.2005 -0.2739 -0.3706 0.0854 -0.0001 -0.0001
ε∞ 6.053422 5.347014 4.438280 -0.217776 0.000219 0.000058
S1 -0.00001 0.03991 0.06601
Cl1 -0.00001 0.05933 0.07785
Cl2 0.00000 -0.00956 -0.00912
Cl3 0.00000 -0.00913 0.00616
Zn1 0.00001 -0.05108 -0.06452
Zn2 -0.00001 -0.04777 0.07945
Zn3 0.00000 -0.03901 0.04973
Zn4 0.00001 -0.03732 -0.05678
Zn5 -0.00001 -0.03871 0.05578
Se1 0.00001 0.02724 -0.06936
Se2 0.00001 0.03102 -0.07289
Se3 0.00001 0.04391 -0.07828
Se4 0.00001 0.05734 -0.07620
Sb1 -0.00001 -0.02617 0.09217

strain yy +1%
stress 0.2616 1.1321 0.2928 0.0512 0.0000 0.0000
ε∞ 6.061599 5.339413 4.411654 -0.216766 0.000224 0.000059
S1 0.00000 0.04931 0.00797
Cl1 0.00000 -0.03346 -0.01255
Cl2 0.00000 0.08575 0.00457
Cl3 0.00000 0.13070 -0.02754
Zn1 0.00001 -0.08983 -0.01319
Zn2 0.00000 -0.05068 0.01361
Zn3 0.00000 -0.02495 -0.02364
Zn4 0.00000 -0.05855 -0.01325
Zn5 0.00000 -0.05086 0.00385
Se1 0.00000 -0.03656 0.00136
Se2 -0.00001 0.04810 0.07220
Se3 0.00000 0.05666 0.00731
Se4 -0.00001 0.04284 0.06608
Sb1 0.00001 -0.06848 -0.08678

strain yy -1%
stress -0.2716 -1.2358 -0.3102 -0.0577 0.0000 0.0000
ε∞ 6.127905 5.321216 4.445052 -0.217486 0.000228 0.000063
S1 0.00000 -0.06410 -0.00868
Cl1 0.00000 0.03344 0.01213
Cl2 0.00000 -0.09928 -0.00213
Cl3 0.00000 -0.14669 0.02734
Zn1 -0.00001 0.10617 0.01320
Zn2 0.00000 0.06420 -0.01493
Zn3 0.00000 0.03638 0.02494
Zn4 0.00000 0.07272 0.01463
Zn5 0.00000 0.06552 -0.00386
Se1 0.00000 0.03673 -0.00156
Se2 0.00001 -0.05383 -0.07660
Se3 0.00000 -0.07192 -0.00822
Se4 0.00001 -0.05304 -0.06928
Sb1 -0.00002 0.07369 0.09301

strain zz +1%
stress 0.3483 0.2922 1.0601 0.0292 -0.0001 0.0000
ε∞ 6.080228 5.314092 4.415660 -0.218270 0.000226 0.000061
S1 -0.00001 -0.03972 0.07349
Cl1 0.00001 -0.01614 -0.04655
Cl2 -0.00001 -0.02396 0.11377
Cl3 0.00002 -0.01540 -0.12457
Zn1 0.00001 0.03772 -0.06612
Zn2 0.00000 0.01757 0.02264
Zn3 -0.00001 0.03078 0.04406
Zn4 0.00001 0.03670 -0.05771
Zn5 -0.00001 0.04106 0.03780
Se1 0.00001 -0.03641 -0.06462
Se2 -0.00002 0.04241 0.15031
Se3 0.00001 -0.03246 -0.04620
Se4 -0.00001 -0.02139 0.09210
Sb1 0.00002 -0.02078 -0.12840

strain zz -1%
stress -0.3666 -0.3110 -1.1409 -0.0351 0.0001 0.0000
ε∞ 6.110260 5.346549 4.441123 -0.216206 0.000226 0.000061
S1 0.00001 0.04519 -0.08358
Cl1 -0.00001 0.01616 0.04584
Cl2 0.00001 0.03037 -0.12360
Cl3 -0.00002 0.02138 0.13499
Zn1 -0.00001 -0.04353 0.07694
Zn2 0.00000 -0.02090 -0.03128
Zn3 0.00001 -0.03411 -0.05739
Zn4 -0.00001 -0.04242 0.06920
Zn5 0.00001 -0.04616 -0.04743
Se1 -0.00001 0.04133 0.07419
Se2 0.00002 -0.04660 -0.15332
Se3 -0.00001 0.03583 0.05543
Se4 0.00001 0.02292 -0.09155
Sb1 -0.00002 0.02051 0.13157

strain yz +2%
stress -0.1675 0.0912 0.0419 0.6381 -0.0001 -0.0001
ε∞ 6.109273 5.325548 4.428252 -0.188194 0.000227 0.000058
S1 0.00001 0.00794 -0.11691
Cl1 0.00000 -0.02917 -0.02857
Cl2 0.00001 0.02185 -0.08162
Cl3 0.00001 -0.05335 -0.04656
Zn1 -0.00001 -0.03032 0.10488
Zn2 -0.00001 0.02466 0.09080
Zn3 0.00000 -0.03323 0.03487
Zn4 -0.00001 -0.01560 0.10254
Zn5 -0.00001 0.00257 0.09225
Se1 0.00001 -0.01984 -0.09483
Se2 -0.00002 0.16375 0.10450
Se3 0.00001 0.01963 -0.08267
Se4 0.00000 0.14154 -0.04792
Sb1 0.00001 -0.20044 -0.03076

strain yz -2%
stress 0.1543 -0.1268 -0.0864 -0.6504 0.0001 0.0001
ε∞ 6.083584 5.338055 4.430143 -0.246235 0.000225 0.000064
S1 -0.00001 -0.00481 0.10591
Cl1 0.00000 0.02751 0.02585
Cl2 -0.00001 -0.02169 0.07757
Cl3 -0.00001 0.05610 0.05261
Zn1 0.00001 0.02705 -0.09645
Zn2 0.00001 -0.02441 -0.09450
Zn3 0.00000 0.03634 -0.03985
Zn4 0.00001 0.01353 -0.09547
Zn5 0.00001 -0.00517 -0.09855
Se1 -0.00001 0.02121 0.10303
Se2 0.00002 -0.18009 -0.11693
Se3 -0.00001 -0.01879 0.08895
Se4 0.00000 -0.14292 0.04006
Sb1 -0.00002 0.21613 0.04776

strain xz +2%
stress -0.0322 -0.0070 -0.0236 0.0084 0.7697 -0.1585
ε∞ 6.099414 5.331031 4.429069 -0.217251 0.045297 -0.011199
S1 -0.11308 0.00312 0.00257
Cl1 -0.13029 0.00310 0.00267
Cl2 0.01491 -0.00027 -0.00146
Cl3 -0.01134 0.00089 0.00094
Zn1 0.07966 -0.00295 -0.00205
Zn2 -0.12485 -0.00319 0.00533
Zn3 -0.08688 -0.00235 0.00172
Zn4 0.10710 -0.00340 -0.00312
Zn5 -0.11515 -0.00382 0.00404
Se1 0.09844 0.00194 -0.00476
Se2 0.15743 0.00284 -0.00393
Se3 0.13575 0.00311 -0.00394
Se4 0.12552 0.00437 -0.00361
Sb1 -0.13723 -0.00338 0.00561

strain xz -2%
stress -0.0322 -0.0070 -0.0236 0.0085 -0.7698 0.1585
ε∞ 6.100036 5.331382 4.429163 -0.217293 -0.045040 0.011434
S1 0.11309 0.00313 0.00266
Cl1 0.13030 0.00313 0.00271
Cl2 -0.01494 -0.00029 -0.00142
Cl3 0.01130 0.00087 0.00088
Zn1 -0.07966 -0.00296 -0.00213
Zn2 0.12486 -0.00319 0.00543
Zn3 0.08689 -0.00235 0.00180
Zn4 -0.10710 -0.00341 -0.00320
Zn5 0.11516 -0.00381 0.00412
Se1 -0.09845 0.00192 -0.00487
Se2 -0.15743 0.00288 -0.00392
Se3 -0.13575 0.00310 -0.00405
Se4 -0.12552 0.00438 -0.00364
Sb1 0.13723 -0.00341 0.00562

strain xy +2%
stress -0.0161 -0.0166 -0.0074 0.0062 -0.1584 0.6093
ε∞ 6.098929 5.331370 4.428419 -0.217239 0.001495 0.041830
S1 -0.07464 0.00056 0.00342
Cl1 -0.09485 0.00103 0.00169
Cl2 0.01739 -0.00097 0.00165
Cl3 0.02104 -0.00037 -0.00177
Zn1 0.07253 -0.00031 -0.00179
Zn2 0.09397 0.00057 0.00223
Zn3 0.07840 -0.00288 0.00119
Zn4 0.07108 -0.00101 -0.00254
Zn5 0.07477 -0.00099 0.00337
Se1 -0.06797 -0.00126 -0.00125
Se2 -0.05204 0.00208 -0.00137
Se3 -0.08465 0.00055 -0.00432
Se4 -0.09958 0.00395 -0.00278
Sb1 0.04454 -0.00097 0.00227

strain xy -2%
stress -0.0163 -0.0166 -0.0073 0.0062 0.1584 -0.6093
ε∞ 6.099374 5.331546 4.428452 -0.217205 -0.001165 -0.041589
S1 0.07464 0.00059 0.00342
Cl1 0.09485 0.00103 0.00172
Cl2 -0.01743 -0.00095 0.00162
Cl3 -0.02108 -0.00037 -0.00179
Zn1 -0.07253 -0.00034 -0.00180
Zn2 -0.09397 0.00055 0.00224
Zn3 -0.07840 -0.00290 0.00119
Zn4 -0.07107 -0.00103 -0.00254
Zn5 -0.07477 -0.00101 0.00338
Se1 0.06798 -0.00126 -0.00126
Se2 0.05204 0.00214 -0.00133
Se3 0.08466 0.00058 -0.00433
Se4 0.09958 0.00401 -0.00276
Sb1 -0.04454 -0.00105 0.00225
```

For the strain xx, ε∞ xx has the slope (6.138156 − 6.053422)/0.02 = 4.2367. The slope of the inverse is −ε∞⁻¹ (slope) ε∞⁻¹. Here and for the indices, ε∞ is the unstrained one of the permittivity's run, from a mesh of 7×4×2, whose xx, yy, zz, yz, xz and xy are 6.0917, 5.3258, 4.4265, -0.2170, 0.0002, 0.0001. With the light's pairs xx, yy, zz, yz, xz and xy as rows and the strains as columns, and averaged over the symmetry, p with the atoms held is:

```
-0.114   0.089   0.040  -0.017   0.000   0.000
 0.058  -0.032   0.058   0.006   0.000   0.000
 0.050   0.085   0.066  -0.004   0.000   0.000
 0.002   0.000   0.010  -0.061   0.000   0.000
 0.000   0.000   0.000   0.000  -0.083  -0.006
 0.000   0.000   0.000   0.000   0.014  -0.065
```

The strain's forces shift the atoms by the inverse of the force constants times those forces, and the Raman tensors turn the shifts into a further change of ε∞, 4π/V times their product. That adds:

```
 0.034   0.016   0.109  -0.015   0.000   0.000
 0.053   0.039   0.095   0.001   0.000   0.000
 0.175   0.197   0.364   0.023   0.000   0.000
-0.008   0.011  -0.001   0.054   0.000   0.000
 0.000   0.000   0.000   0.000   0.072  -0.001
 0.000   0.000   0.000   0.000  -0.043  -0.002
```

So the whole tensor is:

```
-0.080   0.106   0.149  -0.032   0.000   0.000
 0.111   0.006   0.153   0.007   0.000   0.000
 0.225   0.283   0.430   0.019   0.000   0.000
-0.005   0.012   0.008  -0.008   0.000   0.000
 0.000   0.000   0.000   0.000  -0.011  -0.007
 0.000   0.000   0.000   0.000  -0.029  -0.066
```

The strain xx was repeated from a mesh of 9×6×3, which returned these values of ε∞ for its two senses:

```
6.137363 5.313666 4.417737 -0.216730 0.000233 0.000063
6.052950 5.346549 4.437374 -0.217898 0.000219 0.000058
```

Its largest entry is p₃₃ = 0.430. The entries with the atoms held miss the crystal's symmetry by up to 0.0004, the tests of the frequencies move the ions' part by up to 0.0001, and the Raman tensors' error by up to 0.0083. That repeat moves its column by up to 0.0004. In quadrature, and rounded up, that is ±0.009. The cutoff and the size of the strains weren't tested.

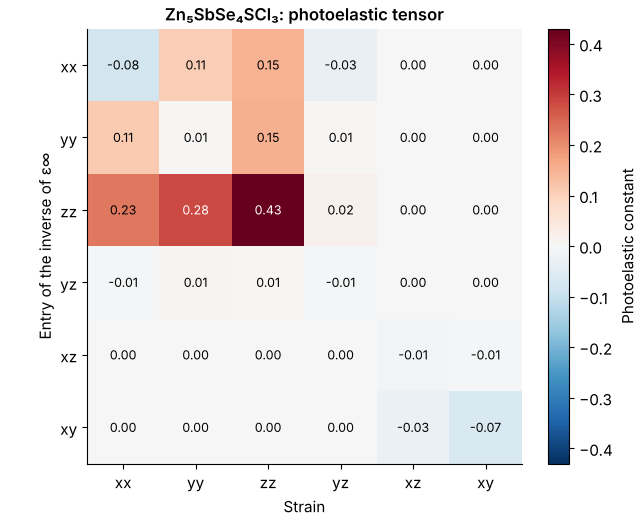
The photoelastic constants of ordering F3-1 (Pm), with the atoms free: the change of each entry of the inverse of ε∞ for each strain.

The same stresses and forces give the elastic constants in GPa, with the atoms free:

```
80.4  20.6  18.4  -2.7   0.0   0.0
20.6  70.8  11.9   1.7   0.0   0.0
18.4  11.9  31.5   0.8   0.0   0.0
-2.7   1.7   0.8   8.4   0.0   0.0
 0.0   0.0   0.0   0.0  14.4  -4.5
 0.0   0.0   0.0   0.0  -4.5  19.2
```

Their inverse gives the strains for a pressure of 1 GPa as -0.4165, -0.8576, -2.6176, 0.2920, 0.0006, 0.0000%. Through p, ε∞ then changes by 0.16999, 0.12734 and 0.28498 along x, y and z, and over 2n that is 0.03444, 0.02759 and 0.06773 in the index for each GPa.

Sound bends light in proportion to n⁶p²/ρv³. The density ρ is 4369 kg/m³, and the speed v of a compression along each axis, taken as √(C/ρ) with that axis's own constant, is 4290, 4027 and 2684 m/s. With the light's polarisation as rows and the sound's direction as columns, the figures in 10⁻¹⁵ s³/kg are:

```
  4.18    8.87   59.78
  5.42    0.02   41.62
 12.78   24.32  189.94
```

That leaves out the coupling to shear waves along an axis of low symmetry.

The error bars are numerical, and rounded up. They leave out the functional's own error, which is usually the larger, and all effects of temperature.

These are this log's own runs. The modes and the unstrained crystal's tensors are from those of the earlier logs, whose wall times name their builds.

```
Our DFT code, r²SCAN+rVV10, the stress and forces of a strained cell: 14 atoms (Pm at rest), 9×5×3 k-points, 500 eV, 10 s (median of 12 runs) on one NVIDIA H100 GPU
Our DFT code, r²SCAN, ε∞ of a strained cell: 14 atoms (Pm at rest), 7×4×2 k-points, 500 eV, 3.4 min (median of 12 runs) on one NVIDIA H100 GPU; the unmoved cell's ε∞ took 5 s, but in a newer build
Our DFT code, r²SCAN, ε∞ of a strained cell, from a finer mesh: 14 atoms (Pm at rest), 9×6×3 k-points, 500 eV, 3.5 min (median of 2 runs) on one NVIDIA H100 GPU
```
